# Ion migration: RbYbAu3, polymorph S27 (part 2 of 2)

Calculated in a learned interatomic potential, except where DFT or a functional is named.

The nominal charges in RbYbAu3 are Rb +1, Yb +2 and Au -1.

## Hops of a Yb vacancy

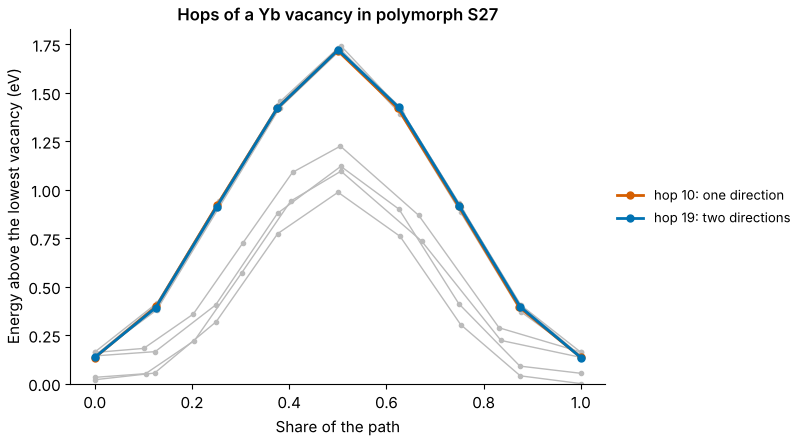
The energy along the ten lowest hops of a Yb vacancy in polymorph S27, with a point for each image of the band. The coloured ones are those that first open a way across the crystal.

The ends also give a vacancy's energy on each kind of site. Where the lowest and highest differ, the vacancy can relax in more than one way.

| Atoms | Lowest end (eV) | Highest end (eV) |
| --- | --- | --- |
| 12 | 0.000 | 0.003 |
| 11 | 0.020 | 0.023 |
| 13 | 0.031 | 0.032 |
| 10 | 0.052 | 0.054 |
| 14 | 0.133 | 0.135 |
| 9 | 0.142 | 0.144 |
| 15 | 0.160 | 0.162 |
| 16 | 0.162 | 0.163 |

An easy hop may only rattle a vacancy between two sites. So the hops and their copies under the symmetry were added in order of their saddles, until they joined a site to its own image in another cell. That saddle, measured from the lowest vacancy, is the barrier to crossing the crystal.

| Crosses | Barrier (eV) | Set by hop |
| --- | --- | --- |
| along [1 0 0] | 1.717 | 10 |
| within the (0 0 1) planes | 1.721 | 19 |

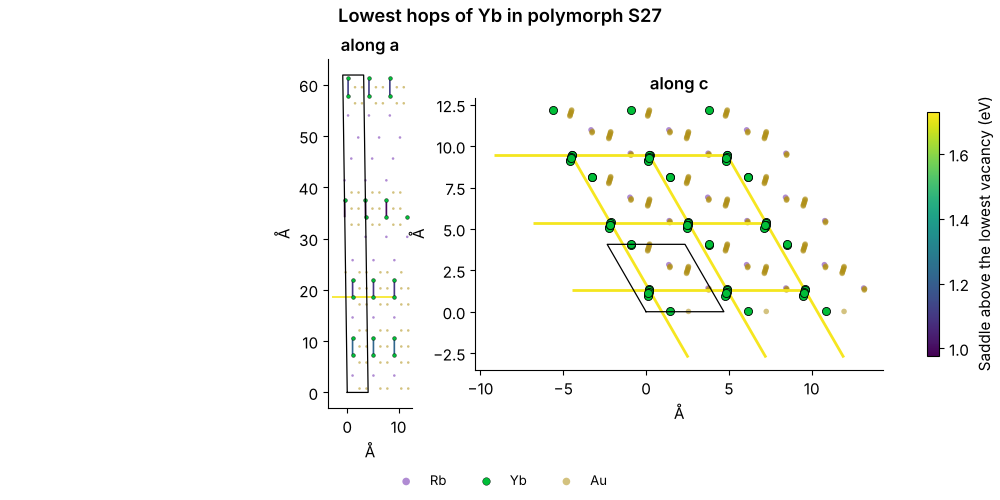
The Yb sites of polymorph S27 (outlined) and the hops between them whose saddles lie at most 1.72 eV above the lowest vacancy, drawn as straight lines and coloured by that height. They cross the crystal within the (0 0 1) planes. The black outline is the smallest cell (a, b, c = 4.70, 4.70, 61.87 Å; α, β, γ = 91°, 90°, 120°), whose axes needn't be the conventional cell's. Hops that overlap in projection may lie at different depths.

A vacancy's strain and charge reach its images, so the limiting hops were found again in 5×4×1 cells (800 sites, 16.3 Å wide). The largest of the changes in a hop's forward barrier, its backward barrier and its saddle's height above the band's lowest point is taken as the error, or 0.01 eV if it's less.

| Hop | The band's energies in the larger box (eV) | Forward and back there (eV) | In the first box (eV) |
| --- | --- | --- | --- |
| 10 | 0.000, 0.262, 0.768, 1.238, 1.509, 1.233, 0.762, 0.254, -0.001 | 1.509, 1.510 | 1.584, 1.583 |
| 19 | 0.000, 0.252, 0.764, 1.240, 1.512, 1.241, 0.770, 0.261, -0.001 | 1.512, 1.514 | 1.586, 1.587 |

A Yb vacancy crosses the crystal along [1 0 0] over 1.72 ± 0.08 eV and within the (0 0 1) planes over 1.72 ± 0.07 eV. The error is the change in the limiting hop's own barrier in a larger box,
  though a way in more directions may need an earlier row's hop too, and share its error. It leaves out any change in that hop's height above the lowest vacancy, and the potential's own error. No chain of the hops tried crosses it in the third direction.

With no vacancies put in, no diffusion of Yb through the framework was resolved in 40 ps at up to 1025 K.

## Hops of an Au vacancy

Taking out one Au ion leaves a cell of charge +1, by the nominal charges, and that was given to the potential. The box was 3×3×1 cells, with 360 sites and a width of 12.2 Å. All energies are differences at one charge. In P1 the cell's 24 Au sites are of 24 kinds, with 376 distinct hops of up to 6.5 Å. The shortest, and any others needed to join the sites, were calculated, 52 in all. A longer hop, or a way through another element's sites, can be easier, so the barriers below are upper bounds in that respect.

For each hop both ends were relaxed, and a band of seven images between them was relaxed with its highest image climbing to the saddle, until no nudged force was over 0.03 eV/Å. Each band follows, with the moving ion's fractional coordinates. Energies are measured from the lowest point of all the bands, which is the vacancy's lowest form and can lie between two sites. A band can settle on a ridge or fail to converge, so those that failed, and those within 0.25 eV of the highest crossing, were tried twice more from other starts. The lowest is kept.

Hop 1 takes the ion from the site of atom 22 in cell [0 0 0] to that of atom 21. At the highest image its neighbours are Yb at 2.91, Yb at 2.91, Au at 3.38, Au at 3.39, Rb at 3.39, Au at 3.40 Å. The tries that converged had saddles at 0.570, 0.571 and 0.571 eV.

| Path (Å) | x | y | z | Energy (eV) |
| --- | --- | --- | --- | --- |
| 0.00 | 0.483 | 0.891 | 0.911 | 0.068 |
| 0.39 | 0.511 | 0.863 | 0.910 | 0.101 |
| 0.77 | 0.552 | 0.822 | 0.909 | 0.262 |
| 1.15 | 0.597 | 0.778 | 0.909 | 0.475 |
| 1.51 | 0.640 | 0.735 | 0.909 | 0.570 |
| 1.90 | 0.686 | 0.689 | 0.909 | 0.452 |
| 2.27 | 0.730 | 0.644 | 0.909 | 0.238 |
| 2.64 | 0.768 | 0.606 | 0.910 | 0.095 |
| 3.00 | 0.793 | 0.581 | 0.911 | 0.069 |

Hop 2 takes the ion from the site of atom 26 in cell [0 0 0] to that of atom 25. At the highest image its neighbours are Yb at 2.91, Yb at 2.91, Au at 3.37, Au at 3.38, Rb at 3.39, Rb at 3.39 Å. The tries that converged had saddles at 0.574, 0.574 and 0.574 eV.

| Path (Å) | x | y | z | Energy (eV) |
| --- | --- | --- | --- | --- |
| 0.00 | 0.661 | 0.662 | 0.630 | 0.069 |
| 0.37 | 0.687 | 0.636 | 0.630 | 0.102 |
| 0.76 | 0.728 | 0.596 | 0.631 | 0.261 |
| 1.14 | 0.773 | 0.551 | 0.632 | 0.478 |
| 1.51 | 0.817 | 0.508 | 0.632 | 0.574 |
| 1.89 | 0.862 | 0.462 | 0.632 | 0.452 |
| 2.26 | 0.905 | 0.418 | 0.631 | 0.240 |
| 2.62 | 0.943 | 0.380 | 0.631 | 0.098 |
| 2.98 | 0.969 | 0.355 | 0.630 | 0.068 |

Hop 3 takes the ion from the site of atom 28 in cell [0 0 0] to that of atom 27. At the highest image its neighbours are Yb at 2.91, Yb at 2.91, Au at 3.38, Au at 3.39, Rb at 3.39, Rb at 3.39 Å. The tries that converged had saddles at 0.572, 0.571 and 0.572 eV.

| Path (Å) | x | y | z | Energy (eV) |
| --- | --- | --- | --- | --- |
| 0.00 | 0.644 | 0.643 | 0.529 | 0.065 |
| 0.37 | 0.668 | 0.617 | 0.528 | 0.090 |
| 0.75 | 0.706 | 0.578 | 0.527 | 0.233 |
| 1.13 | 0.751 | 0.533 | 0.526 | 0.451 |
| 1.51 | 0.797 | 0.487 | 0.526 | 0.571 |
| 1.88 | 0.841 | 0.443 | 0.526 | 0.473 |
| 2.25 | 0.885 | 0.399 | 0.527 | 0.259 |
| 2.63 | 0.926 | 0.359 | 0.528 | 0.099 |
| 3.01 | 0.952 | 0.331 | 0.529 | 0.064 |

Hop 4 takes the ion from the site of atom 40 in cell [0 0 0] to that of atom 39. At the highest image its neighbours are Yb at 2.88, Yb at 2.89, Au at 3.39, Au at 3.39, Au at 3.41, Au at 3.41 Å. The tries that converged had saddles at 0.529, 0.532 and 0.531 eV.

| Path (Å) | x | y | z | Energy (eV) |
| --- | --- | --- | --- | --- |
| 0.00 | 0.510 | 0.933 | 0.095 | 0.003 |
| 0.36 | 0.539 | 0.905 | 0.094 | 0.040 |
| 0.72 | 0.577 | 0.866 | 0.094 | 0.195 |
| 1.09 | 0.621 | 0.822 | 0.094 | 0.413 |
| 1.47 | 0.666 | 0.777 | 0.093 | 0.529 |
| 1.83 | 0.709 | 0.734 | 0.094 | 0.433 |
| 2.20 | 0.754 | 0.689 | 0.094 | 0.213 |
| 2.59 | 0.796 | 0.648 | 0.094 | 0.041 |
| 2.96 | 0.825 | 0.617 | 0.095 | 0.002 |

Hop 5 takes the ion from the site of atom 36 in cell [0 0 0] to that of atom 35. At the highest image its neighbours are Au at 2.71, Au at 2.72, Yb at 3.07, Yb at 3.07, Yb at 3.08, Yb at 3.08 Å. The tries that converged had saddles at 0.628 and 0.603 eV.

| Path (Å) | x | y | z | Energy (eV) |
| --- | --- | --- | --- | --- |
| 0.00 | 0.817 | 0.646 | 0.145 | 0.372 |
| 1.21 | 0.805 | 0.658 | 0.143 | 0.263 |
| 2.43 | 0.806 | 0.656 | 0.145 | 0.080 |
| 3.65 | 0.765 | 0.698 | 0.145 | 0.253 |
| 4.87 | 0.676 | 0.786 | 0.145 | 0.603 |
| 6.13 | 0.588 | 0.875 | 0.144 | 0.243 |
| 7.39 | 0.549 | 0.915 | 0.145 | 0.157 |
| 8.66 | 0.546 | 0.916 | 0.143 | 0.232 |
| 9.93 | 0.535 | 0.928 | 0.145 | 0.372 |

Hop 6 takes the ion from the site of atom 34 in cell [0 0 0] to that of atom 33. At the highest image its neighbours are Yb at 2.89, Yb at 2.89, Au at 3.39, Au at 3.39, Au at 3.42, Au at 3.42 Å. The tries that converged had saddles at 0.536, 0.535 and 0.536 eV.

| Path (Å) | x | y | z | Energy (eV) |
| --- | --- | --- | --- | --- |
| 0.00 | 0.540 | 0.974 | 0.277 | 0.004 |
| 0.38 | 0.573 | 0.941 | 0.277 | 0.055 |
| 0.75 | 0.613 | 0.900 | 0.277 | 0.231 |
| 1.11 | 0.657 | 0.857 | 0.276 | 0.446 |
| 1.47 | 0.699 | 0.815 | 0.276 | 0.535 |
| 1.86 | 0.746 | 0.768 | 0.277 | 0.406 |
| 2.24 | 0.791 | 0.723 | 0.277 | 0.179 |
| 2.62 | 0.831 | 0.683 | 0.278 | 0.027 |
| 2.99 | 0.856 | 0.659 | 0.278 | 0.004 |

Hop 7 takes the ion from the site of atom 30 in cell [0 0 0] to that of atom 29. At the highest image its neighbours are Au at 2.79, Au at 2.79, Au at 2.88, Au at 2.88, Yb at 3.01, Yb at 3.01 Å. The tries that converged had saddles at 0.680, 0.680 and 0.681 eV.

| Path (Å) | x | y | z | Energy (eV) |
| --- | --- | --- | --- | --- |
| 0.00 | 0.847 | 0.684 | 0.328 | 0.384 |
| 1.07 | 0.835 | 0.696 | 0.326 | 0.342 |
| 2.14 | 0.836 | 0.696 | 0.328 | 0.123 |
| 3.18 | 0.782 | 0.750 | 0.329 | 0.346 |
| 4.22 | 0.704 | 0.829 | 0.330 | 0.680 |
| 5.23 | 0.628 | 0.904 | 0.329 | 0.357 |
| 6.26 | 0.574 | 0.958 | 0.328 | 0.121 |
| 7.29 | 0.573 | 0.957 | 0.327 | 0.360 |
| 8.31 | 0.562 | 0.967 | 0.328 | 0.384 |

Hop 8 takes the ion from the site of atom 24 in cell [0 0 0] to that of atom 23. At the highest image its neighbours are Yb at 3.01, Yb at 3.01, Yb at 3.02, Yb at 3.02, Au at 3.21, Au at 3.21 Å.

| Path (Å) | x | y | z | Energy (eV) |
| --- | --- | --- | --- | --- |
| 0.00 | 0.948 | 0.357 | 0.579 | 0.396 |
| 0.38 | 0.928 | 0.377 | 0.579 | 0.420 |
| 0.75 | 0.894 | 0.411 | 0.579 | 0.529 |
| 1.13 | 0.852 | 0.453 | 0.579 | 0.695 |
| 1.51 | 0.807 | 0.498 | 0.579 | 0.788 |
| 1.89 | 0.761 | 0.543 | 0.579 | 0.695 |
| 2.27 | 0.720 | 0.585 | 0.579 | 0.530 |
| 2.64 | 0.686 | 0.619 | 0.579 | 0.420 |
| 3.02 | 0.665 | 0.641 | 0.579 | 0.396 |

Hop 9 takes the ion from the site of atom 20 in cell [0 0 0] to that of atom 19. At the highest image its neighbours are Yb at 2.88, Yb at 2.89, Au at 3.38, Au at 3.40, Au at 3.40, Au at 3.42 Å. The tries that converged had saddles at 0.537, 0.536 and 0.536 eV.

| Path (Å) | x | y | z | Energy (eV) |
| --- | --- | --- | --- | --- |
| 0.00 | 0.496 | 0.914 | 0.012 | 0.003 |
| 0.38 | 0.528 | 0.883 | 0.012 | 0.050 |
| 0.74 | 0.567 | 0.843 | 0.012 | 0.216 |
| 1.09 | 0.608 | 0.800 | 0.013 | 0.428 |
| 1.45 | 0.650 | 0.757 | 0.013 | 0.536 |
| 1.83 | 0.696 | 0.713 | 0.013 | 0.433 |
| 2.21 | 0.741 | 0.668 | 0.012 | 0.208 |
| 2.57 | 0.782 | 0.629 | 0.012 | 0.045 |
| 2.92 | 0.810 | 0.602 | 0.012 | 0.005 |

Hop 10 takes the ion from the site of atom 18 in cell [0 1 0] to that of atom 17. At the highest image its neighbours are Au at 2.78, Au at 2.78, Au at 2.88, Au at 2.88, Yb at 2.99, Yb at 2.99 Å. The tries that converged had saddles at 0.679, 0.678 and 0.680 eV.

| Path (Å) | x | y | z | Energy (eV) |
| --- | --- | --- | --- | --- |
| 0.00 | 0.787 | 1.530 | 0.962 | 0.385 |
| 0.70 | 0.783 | 1.518 | 0.962 | 0.425 |
| 1.42 | 0.777 | 1.507 | 0.963 | 0.209 |
| 2.13 | 0.752 | 1.457 | 0.961 | 0.208 |
| 2.83 | 0.702 | 1.357 | 0.959 | 0.493 |
| 3.53 | 0.647 | 1.246 | 0.959 | 0.678 |
| 4.58 | 0.565 | 1.081 | 0.960 | 0.332 |
| 5.61 | 0.514 | 0.982 | 0.963 | 0.352 |
| 6.65 | 0.505 | 0.964 | 0.962 | 0.386 |

Hop 11 takes the ion from the site of atom 30 in cell [0 1 0] to that of atom 29. At the highest image its neighbours are Au at 2.78, Au at 2.80, Au at 2.87, Au at 2.89, Yb at 3.01, Yb at 3.01 Å. The tries that converged had saddles at 0.679, 0.679 and 0.680 eV.

| Path (Å) | x | y | z | Energy (eV) |
| --- | --- | --- | --- | --- |
| 0.00 | 0.846 | 1.609 | 0.328 | 0.383 |
| 0.97 | 0.835 | 1.588 | 0.327 | 0.371 |
| 1.96 | 0.836 | 1.593 | 0.328 | 0.095 |
| 2.94 | 0.781 | 1.482 | 0.329 | 0.368 |
| 3.91 | 0.703 | 1.327 | 0.330 | 0.679 |
| 4.94 | 0.626 | 1.173 | 0.329 | 0.345 |
| 5.98 | 0.574 | 1.067 | 0.329 | 0.130 |
| 7.04 | 0.574 | 1.066 | 0.327 | 0.340 |
| 8.09 | 0.563 | 1.043 | 0.328 | 0.384 |

Hop 12 takes the ion from the site of atom 38 in cell [1 0 0] to that of atom 37. At the highest image its neighbours are Yb at 2.88, Yb at 2.89, Au at 3.39, Au at 3.40, Au at 3.40, Au at 3.42 Å. The tries that converged had saddles at 0.531, 0.531 and 0.530 eV.

| Path (Å) | x | y | z | Energy (eV) |
| --- | --- | --- | --- | --- |
| 0.00 | 1.500 | 0.956 | 0.195 | 0.001 |
| 0.37 | 1.441 | 0.926 | 0.195 | 0.039 |
| 0.75 | 1.360 | 0.885 | 0.195 | 0.205 |
| 1.12 | 1.270 | 0.840 | 0.196 | 0.428 |
| 1.50 | 1.182 | 0.796 | 0.196 | 0.530 |
| 1.89 | 1.089 | 0.749 | 0.196 | 0.408 |
| 2.26 | 1.000 | 0.705 | 0.195 | 0.186 |
| 2.63 | 0.922 | 0.667 | 0.195 | 0.033 |
| 2.98 | 0.868 | 0.639 | 0.195 | 0.002 |

Hop 13 takes the ion from the site of atom 38 in cell [0 0 0] to that of atom 37. At the highest image its neighbours are Yb at 2.88, Yb at 2.88, Au at 3.39, Au at 3.40, Au at 3.40, Au at 3.41 Å. The tries that converged had saddles at 0.530, 0.529 and 0.529 eV.

| Path (Å) | x | y | z | Energy (eV) |
| --- | --- | --- | --- | --- |
| 0.00 | 0.527 | 0.956 | 0.195 | 0.001 |
| 0.35 | 0.555 | 0.928 | 0.195 | 0.037 |
| 0.72 | 0.594 | 0.888 | 0.195 | 0.195 |
| 1.10 | 0.640 | 0.844 | 0.196 | 0.419 |
| 1.48 | 0.686 | 0.798 | 0.196 | 0.529 |
| 1.83 | 0.728 | 0.756 | 0.196 | 0.428 |
| 2.19 | 0.769 | 0.713 | 0.195 | 0.219 |
| 2.56 | 0.809 | 0.673 | 0.195 | 0.049 |
| 2.93 | 0.841 | 0.641 | 0.195 | 0.000 |

Hop 14 takes the ion from the site of atom 32 in cell [0 1 0] to that of atom 31. At the highest image its neighbours are Yb at 2.91, Yb at 2.91, Au at 3.38, Rb at 3.39, Au at 3.39, Au at 3.39 Å. The tries that converged had saddles at 0.566, 0.566 and 0.566 eV.

| Path (Å) | x | y | z | Energy (eV) |
| --- | --- | --- | --- | --- |
| 0.00 | 0.557 | 0.993 | 0.378 | 0.063 |
| 0.35 | 0.584 | 0.966 | 0.379 | 0.096 |
| 0.71 | 0.622 | 0.927 | 0.380 | 0.245 |
| 1.09 | 0.666 | 0.882 | 0.380 | 0.460 |
| 1.47 | 0.711 | 0.836 | 0.380 | 0.566 |
| 1.85 | 0.756 | 0.792 | 0.380 | 0.453 |
| 2.23 | 0.802 | 0.748 | 0.380 | 0.237 |
| 2.61 | 0.842 | 0.708 | 0.379 | 0.087 |
| 3.00 | 0.868 | 0.683 | 0.378 | 0.062 |

Hop 15 takes the ion from the site of atom 18 in cell [0 0 0] to that of atom 17. At the highest image its neighbours are Au at 2.78, Au at 2.78, Au at 2.88, Au at 2.88, Yb at 2.99, Yb at 2.99 Å. The tries that converged had saddles at 0.679, 0.679 and 0.744 eV.

| Path (Å) | x | y | z | Energy (eV) |
| --- | --- | --- | --- | --- |
| 0.00 | 0.788 | 0.604 | 0.962 | 0.386 |
| 0.99 | 0.780 | 0.612 | 0.963 | 0.376 |
| 1.99 | 0.783 | 0.611 | 0.962 | 0.094 |
| 2.98 | 0.724 | 0.669 | 0.960 | 0.368 |
| 3.94 | 0.647 | 0.746 | 0.959 | 0.679 |
| 4.91 | 0.570 | 0.823 | 0.960 | 0.367 |
| 5.90 | 0.512 | 0.881 | 0.962 | 0.093 |
| 6.91 | 0.512 | 0.880 | 0.963 | 0.369 |
| 7.92 | 0.504 | 0.888 | 0.962 | 0.386 |

Hop 16 takes the ion from the site of atom 32 in cell [1 1 0] to that of atom 31. At the highest image its neighbours are Yb at 2.91, Yb at 2.91, Au at 3.38, Rb at 3.39, Au at 3.39, Rb at 3.40 Å. The tries that converged had saddles at 0.567, 0.568 and 0.568 eV.

| Path (Å) | x | y | z | Energy (eV) |
| --- | --- | --- | --- | --- |
| 0.00 | 1.522 | 0.994 | 0.378 | 0.063 |
| 0.37 | 1.472 | 0.968 | 0.379 | 0.090 |
| 0.73 | 1.395 | 0.930 | 0.380 | 0.233 |
| 1.11 | 1.307 | 0.886 | 0.380 | 0.449 |
| 1.50 | 1.215 | 0.840 | 0.380 | 0.567 |
| 1.86 | 1.128 | 0.797 | 0.380 | 0.472 |
| 2.23 | 1.040 | 0.753 | 0.380 | 0.260 |
| 2.61 | 0.960 | 0.712 | 0.379 | 0.099 |
| 2.98 | 0.904 | 0.683 | 0.378 | 0.062 |

Hop 17 takes the ion from the site of atom 28 in cell [1 0 0] to that of atom 27. At the highest image its neighbours are Yb at 2.90, Yb at 2.91, Au at 3.37, Rb at 3.39, Au at 3.39, Au at 3.39 Å. The tries that converged had saddles at 0.573, 0.574 and 0.573 eV.

| Path (Å) | x | y | z | Energy (eV) |
| --- | --- | --- | --- | --- |
| 0.00 | 1.609 | 0.642 | 0.529 | 0.066 |
| 0.36 | 1.560 | 0.617 | 0.528 | 0.090 |
| 0.74 | 1.481 | 0.577 | 0.527 | 0.236 |
| 1.12 | 1.390 | 0.530 | 0.527 | 0.460 |
| 1.52 | 1.295 | 0.482 | 0.527 | 0.573 |
| 1.88 | 1.209 | 0.440 | 0.527 | 0.463 |
| 2.25 | 1.123 | 0.398 | 0.527 | 0.253 |
| 2.62 | 1.044 | 0.359 | 0.528 | 0.098 |
| 3.00 | 0.988 | 0.332 | 0.529 | 0.065 |

Hop 18 takes the ion from the site of atom 40 in cell [1 0 0] to that of atom 39. At the highest image its neighbours are Yb at 2.88, Yb at 2.89, Au at 3.38, Au at 3.39, Au at 3.41, Au at 3.43 Å. The tries that converged had saddles at 0.531, 0.532 and 0.530 eV.

| Path (Å) | x | y | z | Energy (eV) |
| --- | --- | --- | --- | --- |
| 0.00 | 1.482 | 0.933 | 0.095 | 0.003 |
| 0.35 | 1.427 | 0.905 | 0.094 | 0.037 |
| 0.72 | 1.348 | 0.865 | 0.094 | 0.196 |
| 1.10 | 1.258 | 0.818 | 0.094 | 0.421 |
| 1.48 | 1.166 | 0.772 | 0.093 | 0.530 |
| 1.84 | 1.080 | 0.730 | 0.094 | 0.426 |
| 2.20 | 0.995 | 0.688 | 0.094 | 0.212 |
| 2.58 | 0.914 | 0.648 | 0.094 | 0.044 |
| 2.96 | 0.852 | 0.618 | 0.094 | 0.003 |

Hop 19 takes the ion from the site of atom 20 in cell [1 0 0] to that of atom 19. At the highest image its neighbours are Yb at 2.88, Yb at 2.89, Au at 3.37, Au at 3.40, Au at 3.41, Au at 3.43 Å. The tries that converged had saddles at 0.538, 0.538 and 0.537 eV.

| Path (Å) | x | y | z | Energy (eV) |
| --- | --- | --- | --- | --- |
| 0.00 | 1.470 | 0.915 | 0.012 | 0.005 |
| 0.36 | 1.413 | 0.887 | 0.012 | 0.040 |
| 0.72 | 1.335 | 0.847 | 0.012 | 0.196 |
| 1.09 | 1.247 | 0.802 | 0.013 | 0.418 |
| 1.47 | 1.157 | 0.756 | 0.013 | 0.537 |
| 1.84 | 1.071 | 0.714 | 0.013 | 0.442 |
| 2.21 | 0.982 | 0.670 | 0.013 | 0.220 |
| 2.60 | 0.898 | 0.629 | 0.012 | 0.044 |
| 2.98 | 0.838 | 0.600 | 0.012 | 0.005 |

Hop 20 takes the ion from the site of atom 24 in cell [0 1 0] to that of atom 23. At the highest image its neighbours are Au at 2.74, Au at 2.75, Yb at 3.06, Yb at 3.06, Yb at 3.07, Yb at 3.07 Å. The tries that converged had saddles at 0.779, 0.781 and 0.721 eV.

| Path (Å) | x | y | z | Energy (eV) |
| --- | --- | --- | --- | --- |
| 0.00 | 0.950 | 1.284 | 0.579 | 0.397 |
| 0.99 | 0.940 | 1.265 | 0.581 | 0.415 |
| 1.97 | 0.946 | 1.274 | 0.580 | 0.153 |
| 2.95 | 0.893 | 1.167 | 0.580 | 0.371 |
| 3.93 | 0.807 | 0.996 | 0.579 | 0.721 |
| 4.93 | 0.719 | 0.820 | 0.578 | 0.355 |
| 5.92 | 0.667 | 0.718 | 0.579 | 0.149 |
| 6.92 | 0.674 | 0.733 | 0.578 | 0.419 |
| 7.92 | 0.664 | 0.714 | 0.579 | 0.396 |

Hop 21 takes the ion from the site of atom 34 in cell [1 0 0] to that of atom 33. At the highest image its neighbours are Yb at 2.88, Yb at 2.89, Au at 3.39, Au at 3.40, Au at 3.40, Au at 3.42 Å. The tries that converged had saddles at 0.538, 0.536 and 0.537 eV.

| Path (Å) | x | y | z | Energy (eV) |
| --- | --- | --- | --- | --- |
| 0.00 | 1.513 | 0.973 | 0.277 | 0.004 |
| 0.39 | 1.452 | 0.944 | 0.277 | 0.045 |
| 0.76 | 1.370 | 0.903 | 0.277 | 0.215 |
| 1.13 | 1.284 | 0.861 | 0.276 | 0.431 |
| 1.49 | 1.198 | 0.818 | 0.276 | 0.536 |
| 1.87 | 1.108 | 0.773 | 0.276 | 0.428 |
| 2.25 | 1.018 | 0.727 | 0.277 | 0.203 |
| 2.61 | 0.939 | 0.687 | 0.277 | 0.041 |
| 2.96 | 0.882 | 0.658 | 0.277 | 0.004 |

Hop 22 takes the ion from the site of atom 36 in cell [0 1 0] to that of atom 35. At the highest image its neighbours are Au at 2.71, Au at 2.71, Yb at 3.07, Yb at 3.07, Yb at 3.08, Yb at 3.08 Å. The tries that converged had saddles at 0.625 and 0.601 eV.

| Path (Å) | x | y | z | Energy (eV) |
| --- | --- | --- | --- | --- |
| 0.00 | 0.817 | 1.569 | 0.145 | 0.372 |
| 2.17 | 0.821 | 1.576 | 0.145 | 0.110 |
| 4.33 | 0.808 | 1.566 | 0.145 | 0.085 |
| 6.49 | 0.814 | 1.579 | 0.145 | 0.042 |
| 8.64 | 0.807 | 1.551 | 0.145 | 0.015 |
| 10.80 | 0.676 | 1.288 | 0.145 | 0.601 |
| 12.16 | 0.588 | 1.112 | 0.145 | 0.204 |
| 13.51 | 0.546 | 1.026 | 0.143 | 0.195 |
| 14.86 | 0.535 | 1.004 | 0.145 | 0.372 |

Hop 23 takes the ion from the site of atom 36 in cell [−1 0 0] to that of atom 35. At the highest image its neighbours are Au at 2.71, Au at 2.71, Yb at 3.08, Yb at 3.08, Yb at 3.08, Yb at 3.08 Å. The tries that converged had saddles at 0.599, 0.630 and 0.627 eV.

| Path (Å) | x | y | z | Energy (eV) |
| --- | --- | --- | --- | --- |
| 0.00 | -0.106 | 0.646 | 0.145 | 0.372 |
| 1.33 | -0.081 | 0.658 | 0.146 | 0.209 |
| 2.67 | -0.068 | 0.665 | 0.144 | 0.076 |
| 4.00 | -0.075 | 0.662 | 0.144 | 0.058 |
| 5.34 | -0.049 | 0.675 | 0.145 | 0.159 |
| 6.68 | 0.170 | 0.785 | 0.145 | 0.599 |
| 8.93 | 0.434 | 0.920 | 0.145 | 0.013 |
| 11.16 | 0.457 | 0.933 | 0.145 | 0.072 |
| 13.39 | 0.455 | 0.926 | 0.145 | 0.370 |

Hop 24 takes the ion from the site of atom 26 in cell [0 −1 0] to that of atom 25. At the highest image its neighbours are Yb at 2.90, Yb at 2.91, Au at 3.36, Au at 3.38, Rb at 3.39, Rb at 3.40 Å. The tries that converged had saddles at 0.576, 0.576 and 0.576 eV.

| Path (Å) | x | y | z | Energy (eV) |
| --- | --- | --- | --- | --- |
| 0.00 | 0.659 | -0.299 | 0.630 | 0.071 |
| 0.38 | 0.689 | -0.244 | 0.630 | 0.106 |
| 0.74 | 0.729 | -0.166 | 0.631 | 0.260 |
| 1.10 | 0.773 | -0.081 | 0.631 | 0.467 |
| 1.47 | 0.817 | 0.006 | 0.632 | 0.576 |
| 1.85 | 0.862 | 0.098 | 0.631 | 0.468 |
| 2.24 | 0.906 | 0.189 | 0.631 | 0.244 |
| 2.62 | 0.945 | 0.268 | 0.630 | 0.095 |
| 2.98 | 0.968 | 0.318 | 0.630 | 0.068 |

Hop 25 takes the ion from the site of atom 34 in cell [0 −1 0] to that of atom 33. At the highest image its neighbours are Yb at 2.88, Yb at 2.89, Au at 3.38, Au at 3.40, Au at 3.41, Au at 3.43 Å. The tries that converged had saddles at 0.537, 0.537 and 0.538 eV.

| Path (Å) | x | y | z | Energy (eV) |
| --- | --- | --- | --- | --- |
| 0.00 | 0.540 | 0.000 | 0.278 | 0.003 |
| 0.36 | 0.567 | 0.056 | 0.277 | 0.039 |
| 0.73 | 0.607 | 0.136 | 0.277 | 0.201 |
| 1.11 | 0.654 | 0.227 | 0.276 | 0.430 |
| 1.50 | 0.700 | 0.319 | 0.276 | 0.537 |
| 1.85 | 0.742 | 0.404 | 0.276 | 0.429 |
| 2.21 | 0.784 | 0.488 | 0.277 | 0.217 |
| 2.58 | 0.823 | 0.569 | 0.277 | 0.049 |
| 2.96 | 0.854 | 0.631 | 0.277 | 0.004 |

Hop 26 takes the ion from the site of atom 24 in cell [−1 0 0] to that of atom 23. At the highest image its neighbours are Yb at 3.02, Yb at 3.02, Yb at 3.02, Yb at 3.02, Au at 3.18, Au at 3.20 Å.

| Path (Å) | x | y | z | Energy (eV) |
| --- | --- | --- | --- | --- |
| 0.00 | 0.022 | 0.356 | 0.579 | 0.397 |
| 0.38 | 0.061 | 0.375 | 0.579 | 0.418 |
| 0.76 | 0.128 | 0.408 | 0.579 | 0.524 |
| 1.15 | 0.212 | 0.450 | 0.579 | 0.688 |
| 1.54 | 0.304 | 0.496 | 0.579 | 0.786 |
| 1.93 | 0.397 | 0.543 | 0.579 | 0.694 |
| 2.33 | 0.484 | 0.586 | 0.579 | 0.523 |
| 2.73 | 0.553 | 0.621 | 0.579 | 0.415 |
| 3.12 | 0.590 | 0.640 | 0.579 | 0.396 |

Hop 27 takes the ion from the site of atom 32 in cell [0 0 0] to that of atom 31. At the highest image its neighbours are Yb at 2.90, Yb at 2.91, Au at 3.35, Au at 3.38, Rb at 3.39, Rb at 3.39 Å. The tries that converged had saddles at 0.568, 0.568 and 0.568 eV.

| Path (Å) | x | y | z | Energy (eV) |
| --- | --- | --- | --- | --- |
| 0.00 | 0.557 | 0.028 | 0.378 | 0.063 |
| 0.36 | 0.580 | 0.078 | 0.379 | 0.088 |
| 0.74 | 0.619 | 0.158 | 0.380 | 0.237 |
| 1.13 | 0.663 | 0.250 | 0.380 | 0.460 |
| 1.52 | 0.708 | 0.343 | 0.380 | 0.568 |
| 1.88 | 0.752 | 0.428 | 0.380 | 0.460 |
| 2.24 | 0.796 | 0.513 | 0.380 | 0.256 |
| 2.60 | 0.836 | 0.590 | 0.379 | 0.101 |
| 2.98 | 0.866 | 0.646 | 0.378 | 0.063 |

Hop 28 takes the ion from the site of atom 20 in cell [0 −1 0] to that of atom 19. At the highest image its neighbours are Yb at 2.88, Yb at 2.89, Au at 3.38, Au at 3.40, Au at 3.40, Au at 3.43 Å. The tries that converged had saddles at 0.540, 0.538 and 0.540 eV.

| Path (Å) | x | y | z | Energy (eV) |
| --- | --- | --- | --- | --- |
| 0.00 | 0.496 | -0.058 | 0.012 | 0.005 |
| 0.48 | 0.539 | 0.029 | 0.012 | 0.090 |
| 0.95 | 0.593 | 0.138 | 0.013 | 0.355 |
| 1.44 | 0.650 | 0.254 | 0.013 | 0.538 |
| 1.75 | 0.687 | 0.327 | 0.013 | 0.468 |
| 2.06 | 0.725 | 0.403 | 0.013 | 0.288 |
| 2.38 | 0.762 | 0.474 | 0.012 | 0.115 |
| 2.68 | 0.793 | 0.537 | 0.012 | 0.017 |
| 2.97 | 0.811 | 0.574 | 0.012 | 0.006 |

Hop 29 takes the ion from the site of atom 22 in cell [0 −1 0] to that of atom 21. At the highest image its neighbours are Yb at 2.90, Yb at 2.91, Au at 3.36, Au at 3.38, Rb at 3.39, Rb at 3.40 Å. The tries that converged had saddles at 0.572, 0.574 and 0.572 eV.

| Path (Å) | x | y | z | Energy (eV) |
| --- | --- | --- | --- | --- |
| 0.00 | 0.482 | -0.074 | 0.911 | 0.069 |
| 0.35 | 0.507 | -0.023 | 0.911 | 0.096 |
| 0.73 | 0.545 | 0.055 | 0.910 | 0.244 |
| 1.11 | 0.589 | 0.147 | 0.909 | 0.466 |
| 1.50 | 0.634 | 0.239 | 0.909 | 0.572 |
| 1.87 | 0.679 | 0.326 | 0.909 | 0.461 |
| 2.23 | 0.723 | 0.412 | 0.910 | 0.254 |
| 2.60 | 0.764 | 0.490 | 0.910 | 0.102 |
| 2.98 | 0.793 | 0.545 | 0.911 | 0.068 |

Hop 30 takes the ion from the site of atom 26 in cell [1 0 0] to that of atom 25. At the highest image its neighbours are Yb at 2.90, Yb at 2.92, Au at 3.34, Au at 3.36, Rb at 3.37, Rb at 3.39 Å. The tries that converged had saddles at 0.576, 0.577 and 0.576 eV.

| Path (Å) | x | y | z | Energy (eV) |
| --- | --- | --- | --- | --- |
| 0.00 | 1.622 | 0.663 | 0.630 | 0.069 |
| 0.37 | 1.568 | 0.634 | 0.631 | 0.107 |
| 0.74 | 1.490 | 0.593 | 0.632 | 0.258 |
| 1.10 | 1.405 | 0.547 | 0.632 | 0.467 |
| 1.47 | 1.317 | 0.501 | 0.632 | 0.576 |
| 1.84 | 1.231 | 0.460 | 0.632 | 0.479 |
| 2.20 | 1.144 | 0.420 | 0.632 | 0.270 |
| 2.58 | 1.064 | 0.382 | 0.631 | 0.109 |
| 2.96 | 1.006 | 0.355 | 0.630 | 0.068 |

Hop 31 takes the ion from the site of atom 18 in cell [−1 0 0] to that of atom 17. At the highest image its neighbours are Au at 2.78, Au at 2.79, Au at 2.87, Au at 2.88, Yb at 3.00, Yb at 3.00 Å. The tries that converged had saddles at 0.679, 0.680 and 0.683 eV.

| Path (Å) | x | y | z | Energy (eV) |
| --- | --- | --- | --- | --- |
| 0.00 | -0.138 | 0.605 | 0.962 | 0.386 |
| 1.01 | -0.118 | 0.615 | 0.963 | 0.368 |
| 2.01 | -0.120 | 0.613 | 0.961 | 0.095 |
| 2.99 | -0.007 | 0.670 | 0.960 | 0.369 |
| 3.96 | 0.148 | 0.747 | 0.959 | 0.679 |
| 4.95 | 0.300 | 0.823 | 0.960 | 0.367 |
| 5.94 | 0.409 | 0.878 | 0.961 | 0.108 |
| 6.95 | 0.408 | 0.878 | 0.963 | 0.360 |
| 7.96 | 0.425 | 0.887 | 0.962 | 0.384 |

Hop 32 takes the ion from the site of atom 38 in cell [0 −1 0] to that of atom 37. At the highest image its neighbours are Yb at 2.88, Yb at 2.88, Au at 3.38, Au at 3.39, Au at 3.40, Au at 3.42 Å. The tries that converged had saddles at 0.531, 0.530 and 0.531 eV.

| Path (Å) | x | y | z | Energy (eV) |
| --- | --- | --- | --- | --- |
| 0.00 | 0.527 | -0.017 | 0.195 | 0.001 |
| 0.31 | 0.548 | 0.027 | 0.195 | 0.021 |
| 0.61 | 0.579 | 0.089 | 0.195 | 0.127 |
| 0.90 | 0.612 | 0.157 | 0.196 | 0.293 |
| 1.19 | 0.646 | 0.226 | 0.196 | 0.456 |
| 1.48 | 0.680 | 0.295 | 0.196 | 0.530 |
| 1.98 | 0.741 | 0.414 | 0.196 | 0.360 |
| 2.48 | 0.798 | 0.527 | 0.195 | 0.086 |
| 2.95 | 0.842 | 0.614 | 0.195 | 0.002 |

Hop 33 takes the ion from the site of atom 40 in cell [0 −1 0] to that of atom 39. At the highest image its neighbours are Yb at 2.88, Yb at 2.88, Au at 3.39, Au at 3.40, Au at 3.40, Au at 3.41 Å. The tries that converged had saddles at 0.531, 0.532 and 0.531 eV.

| Path (Å) | x | y | z | Energy (eV) |
| --- | --- | --- | --- | --- |
| 0.00 | 0.511 | -0.039 | 0.094 | 0.003 |
| 0.36 | 0.537 | 0.015 | 0.095 | 0.034 |
| 0.73 | 0.577 | 0.094 | 0.094 | 0.191 |
| 1.11 | 0.622 | 0.185 | 0.094 | 0.417 |
| 1.50 | 0.668 | 0.277 | 0.093 | 0.531 |
| 1.85 | 0.710 | 0.362 | 0.094 | 0.429 |
| 2.22 | 0.754 | 0.448 | 0.094 | 0.215 |
| 2.59 | 0.795 | 0.530 | 0.095 | 0.045 |
| 2.98 | 0.826 | 0.592 | 0.094 | 0.003 |

Hop 34 takes the ion from the site of atom 28 in cell [0 −1 0] to that of atom 27. At the highest image its neighbours are Yb at 2.91, Yb at 2.91, Au at 3.37, Rb at 3.38, Au at 3.38, Rb at 3.39 Å. The tries that converged had saddles at 0.573, 0.573 and 0.573 eV.

| Path (Å) | x | y | z | Energy (eV) |
| --- | --- | --- | --- | --- |
| 0.00 | 0.643 | -0.322 | 0.529 | 0.065 |
| 0.38 | 0.673 | -0.265 | 0.528 | 0.104 |
| 0.76 | 0.713 | -0.184 | 0.527 | 0.267 |
| 1.13 | 0.757 | -0.096 | 0.526 | 0.480 |
| 1.49 | 0.800 | -0.009 | 0.526 | 0.573 |
| 1.88 | 0.846 | 0.082 | 0.526 | 0.451 |
| 2.25 | 0.890 | 0.170 | 0.527 | 0.236 |
| 2.62 | 0.929 | 0.247 | 0.528 | 0.092 |
| 2.99 | 0.954 | 0.297 | 0.529 | 0.065 |

Hop 35 takes the ion from the site of atom 30 in cell [−1 0 0] to that of atom 29. At the highest image its neighbours are Au at 2.79, Au at 2.79, Au at 2.88, Au at 2.88, Yb at 3.01, Yb at 3.01 Å. The tries that converged had saddles at 0.680, 0.679 and 0.679 eV.

| Path (Å) | x | y | z | Energy (eV) |
| --- | --- | --- | --- | --- |
| 0.00 | -0.079 | 0.685 | 0.328 | 0.383 |
| 1.02 | -0.057 | 0.696 | 0.327 | 0.358 |
| 2.06 | -0.058 | 0.698 | 0.328 | 0.117 |
| 3.07 | 0.050 | 0.753 | 0.329 | 0.360 |
| 4.07 | 0.203 | 0.829 | 0.330 | 0.679 |
| 5.06 | 0.356 | 0.905 | 0.329 | 0.367 |
| 6.06 | 0.466 | 0.960 | 0.328 | 0.109 |
| 7.08 | 0.466 | 0.958 | 0.326 | 0.358 |
| 8.10 | 0.488 | 0.968 | 0.328 | 0.384 |

Hop 36 takes the ion from the site of atom 22 in cell [1 0 0] to that of atom 21. At the highest image its neighbours are Yb at 2.90, Yb at 2.91, Au at 3.38, Au at 3.39, Au at 3.39, Rb at 3.39 Å. The tries that converged had saddles at 0.572, 0.571 and 0.571 eV.

| Path (Å) | x | y | z | Energy (eV) |
| --- | --- | --- | --- | --- |
| 0.00 | 1.447 | 0.890 | 0.911 | 0.068 |
| 0.47 | 1.366 | 0.850 | 0.910 | 0.143 |
| 0.94 | 1.258 | 0.796 | 0.909 | 0.392 |
| 1.44 | 1.140 | 0.738 | 0.909 | 0.571 |
| 1.76 | 1.064 | 0.700 | 0.909 | 0.495 |
| 2.08 | 0.987 | 0.661 | 0.909 | 0.314 |
| 2.40 | 0.915 | 0.624 | 0.910 | 0.152 |
| 2.72 | 0.855 | 0.594 | 0.911 | 0.072 |
| 3.02 | 0.828 | 0.581 | 0.911 | 0.068 |

Hop 37 takes the ion from the site of atom 37 in cell [0 0 0] to that of atom 36. At the highest image its neighbours are Au at 2.72, Au at 2.72, Au at 2.72, Yb at 2.99, Yb at 2.99, Yb at 2.99 Å. The tries that converged had saddles at 0.410, 0.410 and 0.410 eV.

| Path (Å) | x | y | z | Energy (eV) |
| --- | --- | --- | --- | --- |
| 0.00 | 0.851 | 0.630 | 0.196 | 0.372 |
| 0.63 | 0.849 | 0.629 | 0.187 | 0.410 |
| 1.11 | 0.848 | 0.628 | 0.180 | 0.318 |
| 1.59 | 0.847 | 0.626 | 0.173 | 0.128 |
| 2.06 | 0.846 | 0.625 | 0.167 | 0.075 |
| 2.53 | 0.845 | 0.623 | 0.161 | 0.144 |
| 2.98 | 0.844 | 0.622 | 0.154 | 0.152 |
| 3.42 | 0.843 | 0.621 | 0.148 | 0.048 |
| 3.85 | 0.843 | 0.619 | 0.144 | 0.002 |

Hop 38 takes the ion from the site of atom 39 in cell [0 0 0] to that of atom 36. At the highest image its neighbours are Au at 2.72, Au at 2.72, Au at 2.72, Yb at 2.98, Yb at 2.98, Yb at 2.98 Å. The tries that converged had saddles at 0.410, 0.409 and 0.410 eV.

| Path (Å) | x | y | z | Energy (eV) |
| --- | --- | --- | --- | --- |
| 0.00 | 0.835 | 0.609 | 0.094 | 0.371 |
| 0.67 | 0.836 | 0.611 | 0.103 | 0.409 |
| 1.14 | 0.837 | 0.612 | 0.110 | 0.299 |
| 1.59 | 0.838 | 0.614 | 0.117 | 0.123 |
| 2.03 | 0.839 | 0.615 | 0.122 | 0.075 |
| 2.46 | 0.840 | 0.617 | 0.128 | 0.138 |
| 2.90 | 0.841 | 0.618 | 0.134 | 0.160 |
| 3.34 | 0.842 | 0.619 | 0.140 | 0.059 |
| 3.80 | 0.843 | 0.621 | 0.145 | 0.002 |

Hop 39 takes the ion from the site of atom 38 in cell [0 0 0] to that of atom 35. At the highest image its neighbours are Au at 2.72, Au at 2.72, Au at 2.72, Yb at 2.98, Yb at 2.98, Yb at 2.98 Å. The tries that converged had saddles at 0.410, 0.409 and 0.410 eV.

| Path (Å) | x | y | z | Energy (eV) |
| --- | --- | --- | --- | --- |
| 0.00 | 0.518 | 0.965 | 0.196 | 0.371 |
| 0.70 | 0.516 | 0.962 | 0.186 | 0.409 |
| 1.11 | 0.515 | 0.960 | 0.180 | 0.317 |
| 1.53 | 0.514 | 0.959 | 0.174 | 0.145 |
| 1.96 | 0.513 | 0.958 | 0.168 | 0.075 |
| 2.40 | 0.512 | 0.956 | 0.162 | 0.125 |
| 2.86 | 0.511 | 0.955 | 0.156 | 0.165 |
| 3.33 | 0.510 | 0.954 | 0.149 | 0.064 |
| 3.80 | 0.509 | 0.952 | 0.144 | 0.002 |

Hop 40 takes the ion from the site of atom 40 in cell [0 0 0] to that of atom 35. At the highest image its neighbours are Au at 2.72, Au at 2.72, Au at 2.72, Yb at 2.98, Yb at 2.98, Yb at 2.98 Å. The tries that converged had saddles at 0.409, 0.410 and 0.409 eV.

| Path (Å) | x | y | z | Energy (eV) |
| --- | --- | --- | --- | --- |
| 0.00 | 0.501 | 0.943 | 0.094 | 0.372 |
| 0.71 | 0.502 | 0.944 | 0.103 | 0.409 |
| 1.12 | 0.503 | 0.945 | 0.110 | 0.316 |
| 1.54 | 0.504 | 0.946 | 0.116 | 0.144 |
| 1.97 | 0.505 | 0.948 | 0.121 | 0.075 |
| 2.42 | 0.506 | 0.949 | 0.127 | 0.127 |
| 2.88 | 0.507 | 0.950 | 0.134 | 0.164 |
| 3.35 | 0.508 | 0.952 | 0.140 | 0.061 |
| 3.82 | 0.510 | 0.954 | 0.145 | 0.002 |

Hop 41 takes the ion from the site of atom 21 in cell [0 0 0] to that of atom 18. At the highest image its neighbours are Au at 2.72, Au at 2.72, Au at 2.72, Yb at 2.99, Yb at 2.99, Yb at 2.99 Å. The tries that converged had saddles at 0.439, 0.440 and 0.439 eV.

| Path (Å) | x | y | z | Energy (eV) |
| --- | --- | --- | --- | --- |
| 0.00 | 0.804 | 0.568 | 0.910 | 0.384 |
| 0.36 | 0.805 | 0.570 | 0.914 | 0.403 |
| 0.73 | 0.806 | 0.571 | 0.920 | 0.439 |
| 1.28 | 0.807 | 0.573 | 0.928 | 0.327 |
| 1.82 | 0.808 | 0.574 | 0.936 | 0.158 |
| 2.34 | 0.809 | 0.576 | 0.943 | 0.171 |
| 2.85 | 0.811 | 0.578 | 0.950 | 0.234 |
| 3.35 | 0.812 | 0.579 | 0.957 | 0.138 |
| 3.84 | 0.812 | 0.579 | 0.962 | 0.068 |

Hop 42 takes the ion from the site of atom 31 in cell [0 0 0] to that of atom 30. At the highest image its neighbours are Au at 2.72, Au at 2.72, Au at 2.72, Yb at 2.99, Yb at 2.99, Yb at 2.99 Å. The tries that converged had saddles at 0.438, 0.439 and 0.438 eV.

| Path (Å) | x | y | z | Energy (eV) |
| --- | --- | --- | --- | --- |
| 0.00 | 0.878 | 0.670 | 0.379 | 0.383 |
| 0.38 | 0.878 | 0.670 | 0.375 | 0.402 |
| 0.76 | 0.877 | 0.669 | 0.369 | 0.438 |
| 1.29 | 0.876 | 0.667 | 0.361 | 0.326 |
| 1.83 | 0.875 | 0.666 | 0.354 | 0.154 |
| 2.36 | 0.874 | 0.664 | 0.347 | 0.164 |
| 2.87 | 0.873 | 0.662 | 0.340 | 0.228 |
| 3.38 | 0.872 | 0.661 | 0.333 | 0.131 |
| 3.87 | 0.871 | 0.660 | 0.327 | 0.061 |

Hop 43 takes the ion from the site of atom 22 in cell [0 0 0] to that of atom 17. At the highest image its neighbours are Au at 2.72, Au at 2.72, Au at 2.72, Yb at 2.99, Yb at 2.99, Yb at 2.99 Å. The tries that converged had saddles at 0.440, 0.439 and 0.439 eV.

| Path (Å) | x | y | z | Energy (eV) |
| --- | --- | --- | --- | --- |
| 0.00 | 0.471 | 0.902 | 0.910 | 0.385 |
| 0.74 | 0.473 | 0.905 | 0.920 | 0.439 |
| 1.16 | 0.474 | 0.906 | 0.926 | 0.366 |
| 1.59 | 0.475 | 0.907 | 0.933 | 0.206 |
| 2.04 | 0.476 | 0.908 | 0.938 | 0.143 |
| 2.49 | 0.477 | 0.910 | 0.944 | 0.196 |
| 2.95 | 0.478 | 0.911 | 0.951 | 0.227 |
| 3.42 | 0.479 | 0.913 | 0.957 | 0.125 |
| 3.88 | 0.479 | 0.913 | 0.962 | 0.069 |

Hop 44 takes the ion from the site of atom 32 in cell [0 1 0] to that of atom 29. At the highest image its neighbours are Au at 2.72, Au at 2.72, Au at 2.72, Yb at 2.99, Yb at 2.99, Yb at 2.99 Å. The tries that converged had saddles at 0.438, 0.439 and 0.439 eV.

| Path (Å) | x | y | z | Energy (eV) |
| --- | --- | --- | --- | --- |
| 0.00 | 0.546 | 1.004 | 0.379 | 0.383 |
| 0.36 | 0.545 | 1.004 | 0.375 | 0.402 |
| 0.74 | 0.544 | 1.003 | 0.369 | 0.438 |
| 1.27 | 0.543 | 1.001 | 0.361 | 0.325 |
| 1.81 | 0.542 | 0.999 | 0.354 | 0.153 |
| 2.34 | 0.541 | 0.998 | 0.347 | 0.164 |
| 2.85 | 0.540 | 0.996 | 0.340 | 0.229 |
| 3.35 | 0.538 | 0.995 | 0.333 | 0.132 |
| 3.85 | 0.538 | 0.993 | 0.327 | 0.062 |

Hop 45 takes the ion from the site of atom 20 in cell [0 0 1] to that of atom 17. At the highest image its neighbours are Au at 2.72, Au at 2.72, Au at 2.72, Yb at 2.98, Yb at 2.98, Yb at 2.98 Å. The tries that converged had saddles at 0.426, 0.426 and 0.426 eV.

| Path (Å) | x | y | z | Energy (eV) |
| --- | --- | --- | --- | --- |
| 0.00 | 0.486 | 0.924 | 1.013 | 0.386 |
| 0.69 | 0.485 | 0.922 | 1.003 | 0.426 |
| 1.15 | 0.485 | 0.920 | 0.996 | 0.319 |
| 1.61 | 0.484 | 0.919 | 0.990 | 0.140 |
| 2.06 | 0.482 | 0.918 | 0.984 | 0.091 |
| 2.50 | 0.482 | 0.916 | 0.978 | 0.153 |
| 2.95 | 0.481 | 0.915 | 0.972 | 0.164 |
| 3.40 | 0.480 | 0.914 | 0.966 | 0.057 |
| 3.85 | 0.479 | 0.913 | 0.961 | 0.005 |

Hop 46 takes the ion from the site of atom 33 in cell [0 0 0] to that of atom 30. At the highest image its neighbours are Au at 2.72, Au at 2.72, Au at 2.72, Yb at 2.98, Yb at 2.98, Yb at 2.98 Å. The tries that converged had saddles at 0.424, 0.424 and 0.423 eV.

| Path (Å) | x | y | z | Energy (eV) |
| --- | --- | --- | --- | --- |
| 0.00 | 0.864 | 0.650 | 0.277 | 0.383 |
| 0.71 | 0.865 | 0.652 | 0.286 | 0.423 |
| 1.13 | 0.866 | 0.653 | 0.293 | 0.330 |
| 1.56 | 0.867 | 0.655 | 0.299 | 0.158 |
| 1.99 | 0.868 | 0.656 | 0.304 | 0.090 |
| 2.45 | 0.869 | 0.657 | 0.310 | 0.140 |
| 2.92 | 0.870 | 0.658 | 0.317 | 0.169 |
| 3.39 | 0.871 | 0.660 | 0.324 | 0.061 |
| 3.85 | 0.872 | 0.660 | 0.328 | 0.005 |

Hop 47 takes the ion from the site of atom 34 in cell [0 0 0] to that of atom 29. At the highest image its neighbours are Au at 2.72, Au at 2.72, Au at 2.72, Yb at 2.99, Yb at 2.99, Yb at 2.99 Å. The tries that converged had saddles at 0.424, 0.424 and 0.424 eV.

| Path (Å) | x | y | z | Energy (eV) |
| --- | --- | --- | --- | --- |
| 0.00 | 0.531 | 0.982 | 0.277 | 0.383 |
| 0.33 | 0.531 | 0.983 | 0.281 | 0.397 |
| 0.66 | 0.532 | 0.984 | 0.285 | 0.424 |
| 1.20 | 0.533 | 0.986 | 0.294 | 0.305 |
| 1.74 | 0.534 | 0.987 | 0.301 | 0.113 |
| 2.29 | 0.535 | 0.989 | 0.308 | 0.113 |
| 2.81 | 0.536 | 0.990 | 0.316 | 0.177 |
| 3.33 | 0.537 | 0.992 | 0.323 | 0.073 |
| 3.83 | 0.538 | 0.993 | 0.328 | 0.004 |

Hop 48 takes the ion from the site of atom 19 in cell [0 0 1] to that of atom 18. At the highest image its neighbours are Au at 2.72, Au at 2.72, Au at 2.72, Yb at 2.98, Yb at 2.98, Yb at 2.98 Å. The tries that converged had saddles at 0.426, 0.426 and 0.426 eV.

| Path (Å) | x | y | z | Energy (eV) |
| --- | --- | --- | --- | --- |
| 0.00 | 0.819 | 0.590 | 1.013 | 0.385 |
| 0.69 | 0.819 | 0.588 | 1.003 | 0.426 |
| 1.14 | 0.818 | 0.587 | 0.996 | 0.320 |
| 1.58 | 0.817 | 0.585 | 0.990 | 0.146 |
| 2.02 | 0.816 | 0.584 | 0.984 | 0.091 |
| 2.46 | 0.815 | 0.584 | 0.978 | 0.146 |
| 2.91 | 0.814 | 0.582 | 0.972 | 0.169 |
| 3.37 | 0.813 | 0.580 | 0.966 | 0.063 |
| 3.84 | 0.812 | 0.580 | 0.961 | 0.006 |

Hop 49 takes the ion from the site of atom 28 in cell [0 0 0] to that of atom 23. At the highest image its neighbours are Au at 2.72, Au at 2.72, Au at 2.72, Yb at 2.99, Yb at 2.99, Yb at 2.99 Å. The tries that converged had saddles at 0.453, 0.453 and 0.452 eV.

| Path (Å) | x | y | z | Energy (eV) |
| --- | --- | --- | --- | --- |
| 0.00 | 0.633 | 0.654 | 0.528 | 0.397 |
| 0.38 | 0.632 | 0.654 | 0.532 | 0.416 |
| 0.77 | 0.632 | 0.655 | 0.538 | 0.452 |
| 1.31 | 0.633 | 0.657 | 0.546 | 0.332 |
| 1.85 | 0.634 | 0.658 | 0.553 | 0.164 |
| 2.36 | 0.635 | 0.660 | 0.560 | 0.177 |
| 2.87 | 0.636 | 0.661 | 0.567 | 0.235 |
| 3.37 | 0.637 | 0.663 | 0.574 | 0.135 |
| 3.88 | 0.639 | 0.665 | 0.580 | 0.065 |

Hop 50 takes the ion from the site of atom 26 in cell [0 0 0] to that of atom 23. At the highest image its neighbours are Au at 2.72, Au at 2.72, Au at 2.72, Yb at 2.99, Yb at 2.99, Yb at 2.99 Å. The tries that converged had saddles at 0.450, 0.449 and 0.450 eV.

| Path (Å) | x | y | z | Energy (eV) |
| --- | --- | --- | --- | --- |
| 0.00 | 0.648 | 0.675 | 0.631 | 0.396 |
| 0.38 | 0.647 | 0.674 | 0.626 | 0.415 |
| 0.76 | 0.646 | 0.672 | 0.621 | 0.449 |
| 1.28 | 0.645 | 0.671 | 0.613 | 0.340 |
| 1.81 | 0.644 | 0.669 | 0.605 | 0.171 |
| 2.34 | 0.643 | 0.668 | 0.598 | 0.176 |
| 2.87 | 0.642 | 0.666 | 0.591 | 0.238 |
| 3.38 | 0.641 | 0.664 | 0.584 | 0.134 |
| 3.89 | 0.639 | 0.664 | 0.578 | 0.067 |

Hop 51 takes the ion from the site of atom 38 in cell [0 0 0] to that of atom 34. At the highest image its neighbours are Au at 2.81, Au at 2.81, Au at 2.83, Au at 2.83, Rb at 3.05, Rb at 3.46 Å.

| Path (Å) | x | y | z | Energy (eV) |
| --- | --- | --- | --- | --- |
| 0.00 | 0.517 | 0.965 | 0.195 | 0.004 |
| 1.96 | 0.517 | 0.967 | 0.195 | 0.032 |
| 3.94 | 0.519 | 0.970 | 0.196 | 0.153 |
| 5.94 | 0.520 | 0.970 | 0.209 | 0.850 |
| 7.96 | 0.460 | 0.847 | 0.234 | 1.711 |
| 10.07 | 0.448 | 0.824 | 0.235 | 1.516 |
| 12.15 | 0.538 | 1.003 | 0.261 | 0.765 |
| 14.22 | 0.545 | 1.018 | 0.276 | 0.040 |
| 16.27 | 0.531 | 0.983 | 0.277 | 0.000 |

Hop 52 takes the ion from the site of atom 40 in cell [0 0 0] to that of atom 20. At the highest image its neighbours are Au at 2.81, Au at 2.81, Au at 2.83, Au at 2.83, Rb at 3.05, Rb at 3.46 Å.

| Path (Å) | x | y | z | Energy (eV) |
| --- | --- | --- | --- | --- |
| 0.00 | 0.502 | 0.943 | 0.094 | 0.005 |
| 2.05 | 0.508 | 0.948 | 0.094 | 0.052 |
| 4.11 | 0.519 | 0.952 | 0.082 | 0.653 |
| 6.17 | 0.656 | 1.017 | 0.056 | 1.531 |
| 7.55 | 0.668 | 1.022 | 0.055 | 1.449 |
| 8.88 | 0.673 | 1.024 | 0.053 | 1.399 |
| 10.27 | 0.556 | 0.963 | 0.037 | 1.247 |
| 11.66 | 0.489 | 0.928 | 0.021 | 0.199 |
| 13.04 | 0.487 | 0.925 | 0.012 | 0.003 |

A hop's forward barrier is its saddle less its start, and its backward one the saddle less its end. The last column is the furthest that any other atom ends from where it began, which is large when the hop rearranges its surroundings.

| Hop | Length (Å) | Start (eV) | Saddle (eV) | End (eV) | Forward (eV) | Back (eV) | Steps | Others move (Å) |
| --- | --- | --- | --- | --- | --- | --- | --- | --- |
| 1 | 2.71 | 0.068 | 0.570 | 0.069 | 0.502 | 0.502 | 56 | 0.08 |
| 2 | 2.71 | 0.069 | 0.574 | 0.068 | 0.505 | 0.505 | 45 | 0.10 |
| 3 | 2.71 | 0.065 | 0.571 | 0.064 | 0.506 | 0.507 | 46 | 0.09 |
| 4 | 2.71 | 0.003 | 0.529 | 0.002 | 0.527 | 0.527 | 46 | 0.07 |
| 5 | 2.71 | 0.372 | 0.603 | 0.372 | 0.231 | 0.231 | 105 | 0.15 |
| 6 | 2.71 | 0.004 | 0.535 | 0.004 | 0.531 | 0.531 | 57 | 0.07 |
| 7 | 2.71 | 0.384 | 0.680 | 0.384 | 0.296 | 0.296 | 77 | 0.15 |
| 8 | 2.71 | 0.396 | 0.788 | 0.396 | 0.392 | 0.392 | 31 | 0.15 |
| 9 | 2.71 | 0.003 | 0.536 | 0.005 | 0.533 | 0.532 | 55 | 0.07 |
| 10 | 2.71 | 0.385 | 0.678 | 0.386 | 0.293 | 0.292 | 106 | 0.15 |
| 11 | 2.71 | 0.383 | 0.679 | 0.384 | 0.296 | 0.295 | 64 | 0.15 |
| 12 | 2.71 | 0.001 | 0.530 | 0.002 | 0.530 | 0.528 | 38 | 0.08 |
| 13 | 2.71 | 0.001 | 0.529 | 0.000 | 0.528 | 0.529 | 55 | 0.08 |
| 14 | 2.71 | 0.063 | 0.566 | 0.062 | 0.503 | 0.504 | 55 | 0.09 |
| 15 | 2.71 | 0.386 | 0.679 | 0.386 | 0.293 | 0.293 | 73 | 0.15 |
| 16 | 2.71 | 0.063 | 0.567 | 0.062 | 0.505 | 0.505 | 46 | 0.08 |
| 17 | 2.71 | 0.066 | 0.573 | 0.065 | 0.507 | 0.507 | 52 | 0.09 |
| 18 | 2.71 | 0.003 | 0.530 | 0.003 | 0.527 | 0.528 | 56 | 0.09 |
| 19 | 2.71 | 0.005 | 0.537 | 0.005 | 0.532 | 0.533 | 46 | 0.07 |
| 20 | 2.71 | 0.397 | 0.721 | 0.396 | 0.324 | 0.325 | 121 | 0.15 |
| 21 | 2.71 | 0.004 | 0.536 | 0.004 | 0.532 | 0.533 | 57 | 0.07 |
| 22 | 2.71 | 0.372 | 0.601 | 0.372 | 0.229 | 0.229 | 189 | 0.15 |
| 23 | 2.71 | 0.372 | 0.599 | 0.370 | 0.227 | 0.229 | 385 | 0.16 |
| 24 | 2.71 | 0.071 | 0.576 | 0.068 | 0.505 | 0.507 | 56 | 0.08 |
| 25 | 2.71 | 0.003 | 0.537 | 0.004 | 0.534 | 0.533 | 56 | 0.08 |
| 26 | 2.71 | 0.397 | 0.786 | 0.396 | 0.389 | 0.390 | 32 | 0.15 |
| 27 | 2.71 | 0.063 | 0.568 | 0.063 | 0.505 | 0.504 | 56 | 0.08 |
| 28 | 2.71 | 0.005 | 0.538 | 0.006 | 0.533 | 0.532 | 70 | 0.08 |
| 29 | 2.71 | 0.069 | 0.572 | 0.068 | 0.503 | 0.504 | 56 | 0.08 |
| 30 | 2.71 | 0.069 | 0.576 | 0.068 | 0.507 | 0.508 | 39 | 0.08 |
| 31 | 2.71 | 0.386 | 0.679 | 0.384 | 0.294 | 0.295 | 64 | 0.16 |
| 32 | 2.71 | 0.001 | 0.530 | 0.002 | 0.529 | 0.529 | 74 | 0.07 |
| 33 | 2.71 | 0.003 | 0.531 | 0.003 | 0.528 | 0.528 | 62 | 0.07 |
| 34 | 2.71 | 0.065 | 0.573 | 0.065 | 0.508 | 0.508 | 45 | 0.08 |
| 35 | 2.71 | 0.383 | 0.679 | 0.384 | 0.295 | 0.295 | 87 | 0.15 |
| 36 | 2.71 | 0.068 | 0.571 | 0.068 | 0.503 | 0.503 | 58 | 0.08 |
| 37 | 3.12 | 0.372 | 0.410 | 0.002 | 0.038 | 0.408 | 66 | 0.20 |
| 38 | 3.12 | 0.371 | 0.409 | 0.002 | 0.039 | 0.408 | 61 | 0.21 |
| 39 | 3.12 | 0.371 | 0.409 | 0.002 | 0.039 | 0.407 | 52 | 0.22 |
| 40 | 3.13 | 0.372 | 0.409 | 0.002 | 0.037 | 0.407 | 52 | 0.20 |
| 41 | 3.13 | 0.384 | 0.439 | 0.068 | 0.054 | 0.371 | 54 | 0.20 |
| 42 | 3.13 | 0.383 | 0.438 | 0.061 | 0.055 | 0.377 | 58 | 0.20 |
| 43 | 3.13 | 0.385 | 0.439 | 0.069 | 0.054 | 0.370 | 60 | 0.20 |
| 44 | 3.13 | 0.383 | 0.438 | 0.062 | 0.055 | 0.376 | 55 | 0.20 |
| 45 | 3.13 | 0.386 | 0.426 | 0.005 | 0.040 | 0.421 | 63 | 0.20 |
| 46 | 3.13 | 0.383 | 0.423 | 0.005 | 0.040 | 0.419 | 54 | 0.20 |
| 47 | 3.13 | 0.383 | 0.424 | 0.004 | 0.040 | 0.419 | 58 | 0.20 |
| 48 | 3.13 | 0.385 | 0.426 | 0.006 | 0.040 | 0.419 | 60 | 0.20 |
| 49 | 3.14 | 0.397 | 0.452 | 0.065 | 0.056 | 0.388 | 53 | 0.19 |
| 50 | 3.14 | 0.396 | 0.449 | 0.067 | 0.054 | 0.382 | 60 | 0.20 |
| 51 | 5.07 | 0.004 | 1.711 | 0.000 | 1.707 | 1.711 | 242 | 0.08 |
| 52 | 5.07 | 0.005 | 1.531 | 0.003 | 1.526 | 1.528 | 223 | 0.08 |

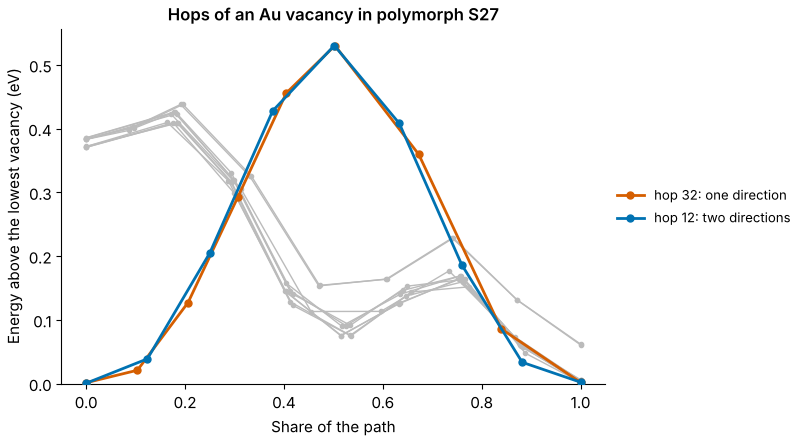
The energy along the ten lowest hops of an Au vacancy in polymorph S27, and 2 more that open a way across, with a point for each image of the band. The coloured ones are those that first open a way across the crystal.

The ends also give a vacancy's energy on each kind of site. Where the lowest and highest differ, the vacancy can relax in more than one way.

| Atoms | Lowest end (eV) | Highest end (eV) |
| --- | --- | --- |
| 38 | 0.000 | 0.002 |
| 37 | 0.001 | 0.002 |
| 39 | 0.002 | 0.003 |
| 40 | 0.002 | 0.003 |
| 19 | 0.003 | 0.006 |
| 33 | 0.003 | 0.005 |
| 34 | 0.004 | 0.004 |
| 20 | 0.005 | 0.006 |
| 31 | 0.061 | 0.063 |
| 32 | 0.062 | 0.063 |
| 28 | 0.064 | 0.065 |
| 27 | 0.065 | 0.066 |
| 26 | 0.067 | 0.068 |
| 22 | 0.068 | 0.069 |
| 21 | 0.068 | 0.069 |
| 25 | 0.069 | 0.071 |
| 36 | 0.370 | 0.372 |
| 35 | 0.371 | 0.372 |
| 29 | 0.383 | 0.384 |
| 30 | 0.383 | 0.384 |
| 18 | 0.384 | 0.386 |
| 17 | 0.385 | 0.386 |
| 23 | 0.396 | 0.397 |
| 24 | 0.396 | 0.396 |

An easy hop may only rattle a vacancy between two sites. So the hops and their copies under the symmetry were added in order of their saddles, until they joined a site to its own image in another cell. That saddle, measured from the lowest vacancy, is the barrier to crossing the crystal.

| Crosses | Barrier (eV) | Set by hop |
| --- | --- | --- |
| along [0 1 0] | 0.530 | 32 |
| within the (0 0 1) planes | 0.530 | 12 |

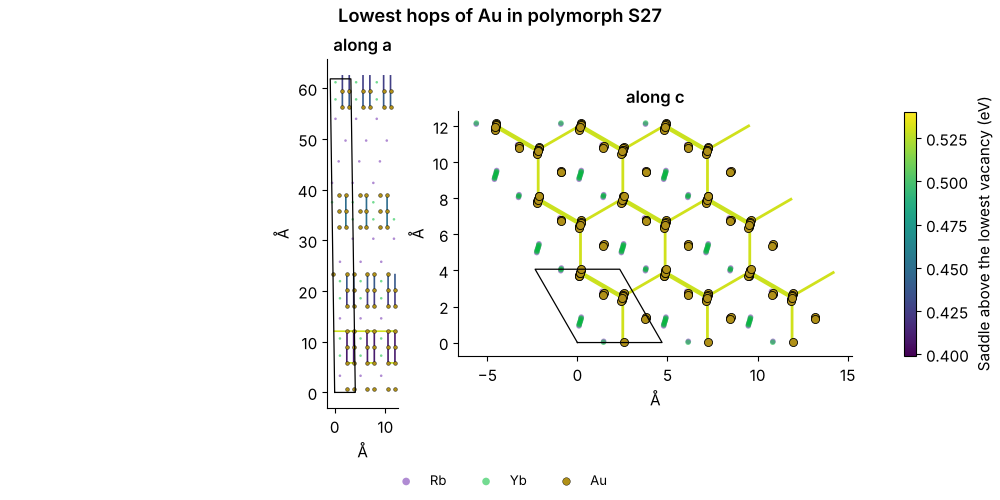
The Au sites of polymorph S27 (outlined) and the hops between them whose saddles lie at most 0.53 eV above the lowest vacancy, drawn as straight lines and coloured by that height. They cross the crystal within the (0 0 1) planes. The black outline is the smallest cell (a, b, c = 4.70, 4.70, 61.87 Å; α, β, γ = 91°, 90°, 120°), whose axes needn't be the conventional cell's. Hops that overlap in projection may lie at different depths.

A vacancy's strain and charge reach its images, so the limiting hops were found again in 5×4×1 cells (800 sites, 16.3 Å wide). The largest of the changes in a hop's forward barrier, its backward barrier and its saddle's height above the band's lowest point is taken as the error, or 0.01 eV if it's less.

| Hop | The band's energies in the larger box (eV) | Forward and back there (eV) | In the first box (eV) |
| --- | --- | --- | --- |
| 12 | 0.000, 0.018, 0.160, 0.347, 0.452, 0.343, 0.148, 0.015, -0.001 | 0.452, 0.453 | 0.530, 0.528 |
| 32 | 0.000, 0.018, 0.153, 0.349, 0.457, 0.357, 0.175, 0.029, -0.001 | 0.457, 0.457 | 0.529, 0.529 |

An Au vacancy crosses the crystal along [0 1 0] over 0.53 ± 0.07 eV and within the (0 0 1) planes over 0.53 ± 0.08 eV. The error is the change in the limiting hop's own barrier in a larger box,
  though a way in more directions may need an earlier row's hop too, and share its error. It leaves out any change in that hop's height above the lowest vacancy, and the potential's own error. No chain of the hops tried crosses it in the third direction.

With no vacancies put in, no diffusion of Au through the framework was resolved in 40 ps at up to 1025 K.

Au has a bond to Au at 24 of its 24 sites, so the cell's charge, taken from its nominal one, needn't be that of a vacancy there.


